# Core-level photoemission: SrLi2ThO4, polymorph F1

The nominal charges in SrLi2ThO4 are Sr +2, Li +1, Th +4 and O -2.

A core electron's binding energy is the cost of taking it out, and has two parts. The first is the depth of its level in the ground state, which follows the electrostatic potential at the atom. The second is the energy that the other electrons gain as they screen the hole. The second's change between crystals can outweigh the first's, so both are calculated. What the hole adds to the depth is E(hole) − E(ground) + the level in that supercell + the images' correction, or in a metal less the Fermi level in place of that correction. Softer PAW files move the zero of all levels, so a supercell's level differs from that in the crystal's own cell.

The depths come from the crystal's own cell, in r²SCAN at a cutoff of 500 eV, on the structure that r²SCAN+rVV10 relaxed. They are repeated in LAK, a meta-GGA of another design, for an error bar. A level includes exchange and correlation, and feels the potential over its own shell, so its shifts differ from shell to shell, and from those of the electrostatic potential at the core. The holes are made one at a time in supercells, in the same functional at 450 eV with the atoms held, and with softer PAW files for the atoms that only screen. They are made on sites that are picked to differ in depth and in neighbours, and each other site takes the screening of the one that is most like it in both.

Every energy with a hole holds a constant of that atom's PAW file, so the sums below aren't binding energies, and only their differences between crystals or sites have meaning. Each crystal's energies are counted from its own valence top, or from its Fermi level if it has no gap. A spectrometer counts from the Fermi level, whose place in a gap depends on the sample, so a measurement would shift all of one insulator's lines together, and their spacings are the safer test. Spin–orbit partners, multiplets and satellites aren't calculated.

Ordering of polymorph F1: F1-1, P-1, 16 atoms, standing for orderings with 100% of the polymorph's weight at 300 K.

For reference, ThO2, Li2O and SrO are relaxed in the same way and put through the same calculation. They made up the lowest mixture of competing phases at 0 K in the learned potential of the structure search. DFT may favour another mixture, so a sample that split could hold other phases, with other spectra.

## SrLi2ThO4, polymorph F1, ordering F1-1

Within 0.02 Å its space group is P-1, and its cell of 16 atoms has these vectors in Å, which fix x, y and z: a₁ = (5.8087, 0.0006, 0.0159); a₂ = (-1.1827, 5.7181, 0.0617); a₃ = (-0.0407, -0.4808, 6.1897). Each atom's number in VASP's tables for this cell (a supercell has its own), its site and its fractional coordinates are:

```
  1 Li1   0.62338 0.09492 0.36419
  2 Li1   0.37662 0.90508 0.63581
  3 Li2   0.67757 0.70812 0.14786
  4 Li2   0.32243 0.29188 0.85214
  5 O1    0.91564 0.50795 0.21141
  6 O2    0.08545 0.99953 0.76882
  7 O3    0.56757 0.24792 0.63895
  8 O4    0.43726 0.19642 0.12021
  9 O4    0.56274 0.80358 0.87979
 10 O3    0.43243 0.75208 0.36105
 11 O2    0.91455 0.00047 0.23118
 12 O1    0.08436 0.49205 0.78859
 13 Sr1   0.20464 0.32854 0.42713
 14 Sr1   0.79536 0.67146 0.57287
 15 Th1   0.20280 0.80198 0.06346
 16 Th1   0.79720 0.19802 0.93654
```

| Site | Atoms in the cell | Neighbours (within 1.2 times either atom's nearest, as they are or scaled by covalent radii, with no atom but hydrogen between; a cation among anions lists only those) |
| --- | --- | --- |
| Li1 | 2 | 4 O at 1.93–2.08 Å |
| Li2 | 2 | 4 O at 1.95–2.04 Å |
| O1 | 2 | 1 Li at 2.04 Å; 2 Th at 2.37–2.40 Å; 2 Sr at 2.54–2.57 Å |
| O2 | 2 | 2 Li at 2.00–2.04 Å; 2 Th at 2.39–2.42 Å; 1 Sr at 2.52 Å; 1 Sr at 2.94 Å |
| O3 | 2 | 3 Li at 1.93–2.08 Å; 1 Th at 2.34 Å; 2 Sr at 2.62 Å |
| O4 | 2 | 2 Li at 1.95–2.04 Å; 2 Th at 2.38–2.43 Å; 1 Sr at 2.51 Å |
| Sr1 | 2 | 7 O at 2.51–2.94 Å |
| Th1 | 2 | 7 O at 2.34–2.43 Å |

The ground state in r²SCAN, on a 4×4×4 mesh, where the highest filled level is at 2.8902 and the lowest empty one at 7.4995 eV. Its core levels, by atom, are:

```
       N       E                     dE             d eps       ncg     rms          rms(c)
DAV:  10    -0.292570947373E+03   -0.20708E-05   -0.25455E-06  3808   0.225E-02
   1 F= -.29257095E+03 E0= -.29257095E+03  d E =-.637442E-17

the core state eigenenergies are
   1-  1s    -43.9814
   2-  1s    -43.9813
   3-  1s    -43.9186
   4-  1s    -43.9186
   5-  1s   -513.5216
   6-  1s   -513.6232
   7-  1s   -513.5004
   8-  1s   -513.5584
   9-  1s   -513.5584
  10-  1s   -513.5004
  11-  1s   -513.6232
  12-  1s   -513.5216
  13-  1s -16008.9522  2s  -2175.8426  2p  -1937.0384  3s   -335.3385  3p   -256.9903
       3d   -127.2465
  14-  1s -16008.9522  2s  -2175.8426  2p  -1937.0384  3s   -335.3385  3p   -256.9903
       3d   -127.2465
  15-  1s-110240.3881  2s -20482.9070  2p -17142.4338  3s  -5149.6015  3p  -4215.0953
       3d  -3381.1370  4s  -1300.7481  4p   -993.9845  4d   -676.4315  4f   -336.9615
       5s   -281.3024  5p   -187.4837  5d    -85.8073
  16-  1s-110240.3881  2s -20482.9070  2p -17142.4338  3s  -5149.6015  3p  -4215.0953
       3d  -3381.1370  4s  -1300.7481  4p   -993.9845  4d   -676.4315  4f   -336.9615
       5s   -281.3024  5p   -187.4837  5d    -85.8073
```

The ground state in LAK, on a 4×4×4 mesh, where the highest filled level is at 3.0685 and the lowest empty one at 7.7631 eV. Its core levels, by atom, are:

```
       N       E                     dE             d eps       ncg     rms          rms(c)
DAV:  11     0.371063995091E+02    0.31966E-05   -0.26833E-05  6400   0.352E-02
   1 F= 0.37106400E+02 E0= 0.37106400E+02  d E =-.378838E-25

the core state eigenenergies are
   1-  1s    -43.7877
   2-  1s    -43.7878
   3-  1s    -43.7302
   4-  1s    -43.7302
   5-  1s   -513.9467
   6-  1s   -514.0617
   7-  1s   -513.9629
   8-  1s   -514.0015
   9-  1s   -514.0015
  10-  1s   -513.9629
  11-  1s   -514.0617
  12-  1s   -513.9467
  13-  1s -16025.3782  2s  -2184.3957  2p  -1946.5016  3s   -339.2779  3p   -260.7161
       3d   -130.4847
  14-  1s -16025.3782  2s  -2184.3957  2p  -1946.5016  3s   -339.2779  3p   -260.7161
       3d   -130.4847
  15-  1s-110276.3025  2s -20508.3533  2p -17170.8791  3s  -5161.8648  3p  -4228.1493
       3d  -3395.6039  4s  -1306.8706  4p  -1000.0064  4d   -682.7037  4f   -343.0286
       5s   -284.3163  5p   -190.1798  5d    -88.1185
  16-  1s-110276.3025  2s -20508.3533  2p -17170.8791  3s  -5161.8648  3p  -4228.1493
       3d  -3395.6039  4s  -1306.8706  4p  -1000.0064  4d   -682.7037  4f   -343.0286
       5s   -284.3163  5p   -190.1798  5d    -88.1185
```

A level's depth is the highest filled level less its own energy:

| Site | Shell | Depth in r²SCAN (eV) | Depth in LAK (eV) |
| --- | --- | --- | --- |
| Li1 | 1s | 46.872 | 46.856 |
| Li2 | 1s | 46.809 | 46.799 |
| O1 | 1s | 516.412 | 517.015 |
| O2 | 1s | 516.513 | 517.130 |
| O3 | 1s | 516.391 | 517.031 |
| O4 | 1s | 516.449 | 517.070 |
| Sr1 | 3d | 130.137 | 133.553 |
| Th1 | 4f | 339.852 | 346.097 |

Its holes are made in a supercell of 48 atoms, in which a hole's images lie at least 8.5 Å away. The electron leaves the cell, whose charge a uniform background cancels.

The charge's images are screened by the electrons' permittivity, which r²SCAN gives, for independent particles and at zero frequency, as:

```
  frequency dependent      REAL DIELECTRIC FUNCTION (independent particle, no local field effects) density-density
     E(ev)        X           Y           Z          XY          YZ          ZX
  --------------------------------------------------------------------------------------------------------------
    0.000000    3.832757    3.813847    3.771289    0.015270   -0.035558    0.031034
```

With it, Ewald's sum for a point charge in this supercell gives 0.632 eV, which the images have taken off the hole's energy and is added back.

A hole in Li1's 1s shell, on a 3×2×2 mesh. The settings with the hole are below, and then the last cycles without it and with it.

```
ENCUT = 450
LREAL = Auto
NBANDS = 152
ISMEAR = 0
SIGMA = 0.03
METAGGA = R2SCAN
ICORELEVEL = 2
CLNT = 1
CLN = 1
CLL = 0
CLZ = 1
NELECT = 288.0

       N       E                     dE             d eps       ncg     rms          rms(c)
DAV:   8    -0.849371768298E+03    0.10084E-03   -0.53676E-04  3056   0.694E-02    0.198E-01
DAV:   9    -0.849371760100E+03    0.81979E-05   -0.28136E-04  2376   0.480E-02
   1 F= -.84937176E+03 E0= -.84937176E+03  d E =-.434838E-18
the core state eigenenergies are
   1-  1s    -44.2325

       N       E                     dE             d eps       ncg     rms          rms(c)
DAV:  26    -0.846061968652E+03    0.10120E-03   -0.90183E-04  2056   0.480E-02    0.205E-03
DAV:  27    -0.846061969712E+03   -0.10597E-05   -0.10912E-05  1472   0.676E-03
   1 F= -.84606197E+03 E0= -.84606197E+03  d E =-.487196E-26
```

VASP's list of core levels for the supercell without the hole has it at -44.2325 eV. So the hole adds (-846.062) − (-849.372) + (-44.233) + 0.632 = -40.290 eV to the level's depth.

A hole in Li2's 1s shell, on a 3×2×2 mesh. The settings with the hole are below, and then the last cycles without it and with it.

```
ENCUT = 450
LREAL = Auto
NBANDS = 152
ISMEAR = 0
SIGMA = 0.03
METAGGA = R2SCAN
ICORELEVEL = 2
CLNT = 1
CLN = 1
CLL = 0
CLZ = 1
NELECT = 288.0

       N       E                     dE             d eps       ncg     rms          rms(c)
DAV:   8    -0.849370067260E+03    0.11868E-03   -0.58017E-04  3072   0.717E-02    0.205E-01
DAV:   9    -0.849370054472E+03    0.12788E-04   -0.33552E-04  2504   0.523E-02
   1 F= -.84937005E+03 E0= -.84937005E+03  d E =-.792728E-18
the core state eigenenergies are
   1-  1s    -44.1694

       N       E                     dE             d eps       ncg     rms          rms(c)
DAV:  16    -0.846163339234E+03   -0.53470E-04   -0.11827E-04  1608   0.259E-02    0.146E-02
DAV:  17    -0.846163334916E+03    0.43182E-05   -0.18076E-04  1656   0.271E-02
   1 F= -.84616333E+03 E0= -.84616333E+03  d E =-.352815E-32
```

VASP's list of core levels for the supercell without the hole has it at -44.1694 eV. So the hole adds (-846.163) − (-849.370) + (-44.169) + 0.632 = -40.330 eV to the level's depth.

A hole in O1's 1s shell, on a 3×2×2 mesh. The settings with the hole are below, and then the last cycles without it and with it.

```
ENCUT = 450
LREAL = Auto
NBANDS = 152
ISMEAR = 0
SIGMA = 0.03
METAGGA = R2SCAN
ICORELEVEL = 2
CLNT = 2
CLN = 1
CLL = 0
CLZ = 1
NELECT = 288.0

       N       E                     dE             d eps       ncg     rms          rms(c)
DAV:   8    -0.849374308896E+03    0.12011E-03   -0.10650E-03  3128   0.101E-01    0.163E-01
DAV:   9    -0.849374278210E+03    0.30685E-04   -0.17797E-04  1920   0.520E-02
   1 F= -.84937428E+03 E0= -.84937428E+03  d E =-.126221E-23
the core state eigenenergies are
  13-  1s   -513.8228

       N       E                     dE             d eps       ncg     rms          rms(c)
DAV:  12    -0.981224290305E+03   -0.60385E-04   -0.97702E-04  3120   0.115E-01    0.119E-01
DAV:  13    -0.981224320710E+03   -0.30406E-04   -0.31499E-04  2456   0.528E-02
   1 F= -.98122432E+03 E0= -.98122432E+03  d E =-.595116E-11
```

VASP's list of core levels for the supercell without the hole has it at -513.8228 eV. So the hole adds (-981.224) − (-849.374) + (-513.823) + 0.632 = -645.041 eV to the level's depth.

A hole in O2's 1s shell, on a 3×2×2 mesh. The settings with the hole are below, and then the last cycles without it and with it.

```
ENCUT = 450
LREAL = Auto
NBANDS = 152
ISMEAR = 0
SIGMA = 0.03
METAGGA = R2SCAN
ICORELEVEL = 2
CLNT = 2
CLN = 1
CLL = 0
CLZ = 1
NELECT = 288.0

       N       E                     dE             d eps       ncg     rms          rms(c)
DAV:   8    -0.849375302019E+03    0.11976E-03   -0.10852E-03  3160   0.105E-01    0.146E-01
DAV:   9    -0.849375273905E+03    0.28115E-04   -0.15597E-04  1880   0.493E-02
   1 F= -.84937527E+03 E0= -.84937527E+03  d E =-.349375E-19
the core state eigenenergies are
  13-  1s   -513.9234

       N       E                     dE             d eps       ncg     rms          rms(c)
DAV:  12    -0.981098540838E+03    0.10638E-03   -0.23478E-03  3040   0.174E-01    0.122E-01
DAV:  13    -0.981098575782E+03   -0.34944E-04   -0.38694E-04  2424   0.598E-02
   1 F= -.98109858E+03 E0= -.98109858E+03  d E =-.183210E-18
```

VASP's list of core levels for the supercell without the hole has it at -513.9234 eV. So the hole adds (-981.099) − (-849.375) + (-513.923) + 0.632 = -645.014 eV to the level's depth.

A hole in O3's 1s shell, on a 3×2×2 mesh. The settings with the hole are below, and then the last cycles without it and with it.

```
ENCUT = 450
LREAL = Auto
NBANDS = 152
ISMEAR = 0
SIGMA = 0.03
METAGGA = R2SCAN
ICORELEVEL = 2
CLNT = 2
CLN = 1
CLL = 0
CLZ = 1
NELECT = 288.0

       N       E                     dE             d eps       ncg     rms          rms(c)
DAV:   8    -0.849374541810E+03    0.13256E-03   -0.90345E-04  3136   0.888E-02    0.198E-01
DAV:   9    -0.849374502712E+03    0.39098E-04   -0.23856E-04  2112   0.523E-02
   1 F= -.84937450E+03 E0= -.84937450E+03  d E =-.173150E-18
the core state eigenenergies are
  13-  1s   -513.7984

       N       E                     dE             d eps       ncg     rms          rms(c)
DAV:  13    -0.981118242668E+03    0.43553E-03   -0.23023E-03  3240   0.157E-01    0.116E-01
DAV:  14    -0.981118273791E+03   -0.31123E-04   -0.19900E-04  2048   0.470E-02
   1 F= -.98111827E+03 E0= -.98111827E+03  d E =-.110257E-29
```

VASP's list of core levels for the supercell without the hole has it at -513.7984 eV. So the hole adds (-981.118) − (-849.375) + (-513.798) + 0.632 = -644.910 eV to the level's depth.

A hole in O4's 1s shell, on a 3×2×2 mesh. The settings with the hole are below, and then the last cycles without it and with it.

```
ENCUT = 450
LREAL = Auto
NBANDS = 152
ISMEAR = 0
SIGMA = 0.03
METAGGA = R2SCAN
ICORELEVEL = 2
CLNT = 2
CLN = 1
CLL = 0
CLZ = 1
NELECT = 288.0

       N       E                     dE             d eps       ncg     rms          rms(c)
DAV:   8    -0.849376497806E+03    0.10252E-03   -0.10582E-03  3160   0.102E-01    0.149E-01
DAV:   9    -0.849376466567E+03    0.31239E-04   -0.15117E-04  1832   0.486E-02
   1 F= -.84937647E+03 E0= -.84937647E+03  d E =-.339358E-19
the core state eigenenergies are
  13-  1s   -513.8585

       N       E                     dE             d eps       ncg     rms          rms(c)
DAV:  13    -0.981184450217E+03    0.10838E-03   -0.11223E-03  3144   0.116E-01    0.965E-02
DAV:  14    -0.981184465571E+03   -0.15354E-04   -0.15057E-04  1744   0.517E-02
   1 F= -.98118447E+03 E0= -.98118447E+03  d E =-.685051E-34
```

VASP's list of core levels for the supercell without the hole has it at -513.8585 eV. So the hole adds (-981.184) − (-849.376) + (-513.859) + 0.632 = -645.034 eV to the level's depth.

A hole in Sr1's 3d shell, on a 3×2×2 mesh. The settings with the hole are below, and then the last cycles without it and with it.

```
ENCUT = 450
LREAL = Auto
NBANDS = 152
ISMEAR = 0
SIGMA = 0.03
METAGGA = R2SCAN
ICORELEVEL = 2
CLNT = 3
CLN = 3
CLL = 2
CLZ = 1
NELECT = 288.0

       N       E                     dE             d eps       ncg     rms          rms(c)
DAV:   9    -0.854134049791E+03   -0.30770E-04   -0.75930E-04  3136   0.755E-02    0.280E-01
DAV:  10    -0.854134014886E+03    0.34905E-04   -0.12347E-04  1656   0.419E-02
   1 F= -.85413401E+03 E0= -.85413401E+03  d E =-.953742E-19
the core state eigenenergies are
  37-  1s -16009.0586  2s  -2175.9477  2p  -1937.1436  3s   -335.4413  3p   -257.0931
       3d   -127.3493

       N       E                     dE             d eps       ncg     rms          rms(c)
DAV:  13    -0.981200412173E+03    0.10654E-03   -0.57256E-04  2888   0.767E-02    0.684E-02
DAV:  14    -0.981200414736E+03   -0.25630E-05   -0.99854E-05  1552   0.337E-02
   1 F= -.98120041E+03 E0= -.98120041E+03  d E =-.125405E-35
```

VASP's list of core levels for the supercell without the hole has it at -127.3493 eV. So the hole adds (-981.200) − (-854.134) + (-127.349) + 0.632 = -253.783 eV to the level's depth.

A hole in Th1's 4f shell, on a 3×2×2 mesh. The settings with the hole are below, and then the last cycles without it and with it.

```
ENCUT = 450
LREAL = Auto
NBANDS = 152
ISMEAR = 0
SIGMA = 0.03
METAGGA = R2SCAN
ICORELEVEL = 2
CLNT = 4
CLN = 4
CLL = 3
CLZ = 1
NELECT = 288.0

       N       E                     dE             d eps       ncg     rms          rms(c)
DAV:   8    -0.849387617607E+03    0.56916E-04   -0.38023E-04  2672   0.601E-02    0.166E-01
DAV:   9    -0.849387626727E+03   -0.91199E-05   -0.23992E-04  2208   0.440E-02
   1 F= -.84938763E+03 E0= -.84938763E+03  d E =-.186036E-17
the core state eigenenergies are
  43-  1s-110240.5860  2s -20483.1041  2p -17142.6309  3s  -5149.7976  3p  -4215.2913
       3d  -3381.3331  4s  -1300.9430  4p   -994.1793  4d   -676.6262  4f   -337.1562
       5s   -281.4953  5p   -187.6761  5d    -85.9988

       N       E                     dE             d eps       ncg     rms          rms(c)
DAV:  53    -0.924085135629E+03    0.31819E-03   -0.75442E-04  3000   0.975E-02    0.534E-01
DAV:  54    -0.924085116887E+03    0.18742E-04   -0.31925E-04  2448   0.733E-02
   1 F= -.92408512E+03 E0= -.92408512E+03  d E =-.483601E-19
```

VASP's list of core levels for the supercell without the hole has it at -337.1562 eV. So the hole adds (-924.085) − (-849.388) + (-337.156) + 0.632 = -411.221 eV to the level's depth.

| Site | Depth (eV) | Hole taken from | What it adds (eV) | Sum (eV) |
| --- | --- | --- | --- | --- |
| Li1 | 46.872 | Li1 | -40.290 | 6.581 |
| Li2 | 46.809 | Li2 | -40.330 | 6.478 |
| O1 | 516.412 | O1 | -645.041 | -128.629 |
| O2 | 516.513 | O2 | -645.014 | -128.501 |
| O3 | 516.391 | O3 | -644.910 | -128.519 |
| O4 | 516.449 | O4 | -645.034 | -128.586 |
| Sr1 | 130.137 | Sr1 | -253.783 | -123.647 |
| Th1 | 339.852 | Th1 | -411.221 | -71.370 |

## ThO2, a competing phase

Within 0.02 Å its space group is Fm-3m, and its cell of 3 atoms has these vectors in Å, which fix x, y and z: a₁ = (0.0000, 2.7948, 2.7948); a₂ = (2.7948, 0.0000, 2.7948); a₃ = (2.7948, 2.7948, 0.0000). Each atom's number in VASP's tables for this cell (a supercell has its own), its site and its fractional coordinates are:

```
  1 O1    0.25000 0.25000 0.25000
  2 O1    0.75000 0.75000 0.75000
  3 Th1   0.50000 0.50000 0.50000
```

| Site | Atoms in the cell | Neighbours (within 1.2 times either atom's nearest, as they are or scaled by covalent radii, with no atom but hydrogen between; a cation among anions lists only those) |
| --- | --- | --- |
| O1 | 2 | 4 Th at 2.42 Å; 6 O at 2.79 Å |
| Th1 | 1 | 8 O at 2.42 Å |

The ground state in r²SCAN, on a 7×7×7 mesh, where the highest filled level is at 4.9382 and the lowest empty one at 9.9396 eV. Its core levels, by atom, are:

```
       N       E                     dE             d eps       ncg     rms          rms(c)
DAV:   7    -0.981174318471E+02   -0.23040E-06   -0.53269E-06  1808   0.155E-02
   1 F= -.98117432E+02 E0= -.98117432E+02  d E =-.341605E-44

the core state eigenenergies are
   1-  1s   -511.4058
   2-  1s   -511.4058
   3-  1s-110238.2748  2s -20480.7954  2p -17140.3224  3s  -5147.4794  3p  -4212.9726
       3d  -3379.0164  4s  -1298.6057  4p   -991.8397  4d   -674.2854  4f   -334.8155
       5s   -279.1247  5p   -185.2973  5d    -83.6079
```

The ground state in LAK, on a 7×7×7 mesh, where the highest filled level is at 5.1437 and the lowest empty one at 10.2385 eV. Its core levels, by atom, are:

```
       N       E                     dE             d eps       ncg     rms          rms(c)
DAV:   8     0.291543747851E+02    0.52787E-06   -0.36639E-06  1984   0.120E-02
   1 F= 0.29154375E+02 E0= 0.29154375E+02  d E =-.620027E-17

the core state eigenenergies are
   1-  1s   -511.7890
   2-  1s   -511.7890
   3-  1s-110274.1556  2s -20506.2093  2p -17168.7352  3s  -5159.7113  3p  -4225.9952
       3d  -3393.4518  4s  -1304.6979  4p   -997.8314  4d   -680.5276  4f   -340.8525
       5s   -282.1094  5p   -187.9640  5d    -85.8898
```

A level's depth is the highest filled level less its own energy:

| Site | Shell | Depth in r²SCAN (eV) | Depth in LAK (eV) |
| --- | --- | --- | --- |
| O1 | 1s | 516.344 | 516.933 |
| Th1 | 4f | 339.754 | 345.996 |

Its holes are made in a supercell of 39 atoms, in which a hole's images lie at least 8.8 Å away. The electron leaves the cell, whose charge a uniform background cancels.

The charge's images are screened by the electrons' permittivity, which r²SCAN gives, for independent particles and at zero frequency, as:

```
  frequency dependent      REAL DIELECTRIC FUNCTION (independent particle, no local field effects) density-density
     E(ev)        X           Y           Z          XY          YZ          ZX
  --------------------------------------------------------------------------------------------------------------
    0.000000    4.516754    4.516754    4.516754   -0.000000   -0.000000    0.000000
```

With it, Ewald's sum for a point charge in this supercell gives 0.555 eV, which the images have taken off the hole's energy and is added back.

A hole in O1's 1s shell, on a 3×3×3 mesh. The settings with the hole are below, and then the last cycles without it and with it.

```
ENCUT = 450
LREAL = Auto
NBANDS = 164
ISMEAR = 0
SIGMA = 0.03
METAGGA = R2SCAN
ICORELEVEL = 2
CLNT = 1
CLN = 1
CLL = 0
CLZ = 1
NELECT = 312.0

       N       E                     dE             d eps       ncg     rms          rms(c)
DAV:   8    -0.127548626148E+04    0.67140E-04   -0.13704E-03  2560   0.141E-01    0.196E-01
DAV:   9    -0.127548626230E+04   -0.81709E-06   -0.93897E-05  1280   0.493E-02
   1 F= -.12754863E+04 E0= -.12754863E+04  d E =-.377741E-19
the core state eigenenergies are
   1-  1s   -512.0557

       N       E                     dE             d eps       ncg     rms          rms(c)
DAV:  12    -0.140919784421E+04   -0.26221E-04   -0.52694E-04  2400   0.736E-02    0.197E-01
DAV:  13    -0.140919783025E+04    0.13968E-04   -0.13702E-04  1560   0.406E-02
   1 F= -.14091978E+04 E0= -.14091978E+04  d E =-.103047E-26
```

VASP's list of core levels for the supercell without the hole has it at -512.0557 eV. So the hole adds (-1409.198) − (-1275.486) + (-512.056) + 0.555 = -645.212 eV to the level's depth.

The hole in Th1 gave nothing, since the electrons didn't settle.

| Site | Depth (eV) | Hole taken from | What it adds (eV) | Sum (eV) |
| --- | --- | --- | --- | --- |
| O1 | 516.344 | O1 | -645.212 | -128.868 |

## Li2O, a competing phase

Within 0.02 Å its space group is Fm-3m, and its cell of 3 atoms has these vectors in Å, which fix x, y and z: a₁ = (0.0000, 2.2867, 2.2867); a₂ = (2.2867, 0.0000, 2.2867); a₃ = (2.2867, 2.2867, 0.0000). Each atom's number in VASP's tables for this cell (a supercell has its own), its site and its fractional coordinates are:

```
  1 Li1   0.25000 0.25000 0.25000
  2 Li1   0.75000 0.75000 0.75000
  3 O1    0.00000 0.00000 0.00000
```

| Site | Atoms in the cell | Neighbours (within 1.2 times either atom's nearest, as they are or scaled by covalent radii, with no atom but hydrogen between; a cation among anions lists only those) |
| --- | --- | --- |
| Li1 | 2 | 4 O at 1.98 Å |
| O1 | 1 | 8 Li at 1.98 Å |

The ground state in r²SCAN, on a 9×9×9 mesh, where the highest filled level is at -2.1213 and the lowest empty one at 3.7318 eV. Its core levels, by atom, are:

```
       N       E                     dE             d eps       ncg     rms          rms(c)
DAV:   7    -0.166175013407E+02    0.31449E-06   -0.85373E-09   880   0.644E-04
   1 F= -.16617501E+02 E0= -.16617501E+02  d E =-.473733E-18

the core state eigenenergies are
   1-  1s    -48.3359
   2-  1s    -48.3359
   3-  1s   -517.9397
```

The ground state in LAK, on a 9×9×9 mesh, where the highest filled level is at -2.0131 and the lowest empty one at 4.0923 eV. Its core levels, by atom, are:

```
       N       E                     dE             d eps       ncg     rms          rms(c)
DAV:  10    -0.153016162599E+02    0.21376E-07   -0.56455E-10   784   0.259E-04
   1 F= -.15301616E+02 E0= -.15301616E+02  d E =-.113579E-11

the core state eigenenergies are
   1-  1s    -48.1933
   2-  1s    -48.1933
   3-  1s   -518.4908
```

A level's depth is the highest filled level less its own energy:

| Site | Shell | Depth in r²SCAN (eV) | Depth in LAK (eV) |
| --- | --- | --- | --- |
| Li1 | 1s | 46.215 | 46.180 |
| O1 | 1s | 515.818 | 516.478 |

Its holes are made in a supercell of 60 atoms, in which a hole's images lie at least 8.6 Å away. The electron leaves the cell, whose charge a uniform background cancels.

The charge's images are screened by the electrons' permittivity, which r²SCAN gives, for independent particles and at zero frequency, as:

```
  frequency dependent      REAL DIELECTRIC FUNCTION (independent particle, no local field effects) density-density
     E(ev)        X           Y           Z          XY          YZ          ZX
  --------------------------------------------------------------------------------------------------------------
    0.000000    2.696438    2.696438    2.696438    0.000000    0.000000    0.000000
```

With it, Ewald's sum for a point charge in this supercell gives 0.986 eV, which the images have taken off the hole's energy and is added back.

A hole in Li1's 1s shell, on a 3×3×3 mesh. The settings with the hole are below, and then the last cycles without it and with it.

```
ENCUT = 450
LREAL = Auto
NBANDS = 89
ISMEAR = 0
SIGMA = 0.03
METAGGA = R2SCAN
ICORELEVEL = 2
CLNT = 1
CLN = 1
CLL = 0
CLZ = 1
NELECT = 160.0

       N       E                     dE             d eps       ncg     rms          rms(c)
DAV:   7    -0.333059331957E+03    0.70426E-04   -0.25100E-04  1030   0.481E-02    0.163E-02
DAV:   8    -0.333059327292E+03    0.46644E-05   -0.35989E-05   664   0.185E-02
   1 F= -.33305933E+03 E0= -.33305933E+03  d E =-.191605E-12
the core state eigenenergies are
   1-  1s    -45.5962

       N       E                     dE             d eps       ncg     rms          rms(c)
DAV:  13    -0.328474084494E+03    0.12357E-02   -0.87560E-03  1104   0.198E-01    0.460E-02
DAV:  14    -0.328474068932E+03    0.15561E-04   -0.39421E-04  1120   0.744E-02
   1 F= -.32847407E+03 E0= -.32847407E+03  d E =-.381841E-20
```

VASP's list of core levels for the supercell without the hole has it at -45.5962 eV. So the hole adds (-328.474) − (-333.059) + (-45.596) + 0.986 = -40.025 eV to the level's depth.

A hole in O1's 1s shell, on a 3×3×3 mesh. The settings with the hole are below, and then the last cycles without it and with it.

```
ENCUT = 450
LREAL = Auto
NBANDS = 89
ISMEAR = 0
SIGMA = 0.03
METAGGA = R2SCAN
ICORELEVEL = 2
CLNT = 2
CLN = 1
CLL = 0
CLZ = 1
NELECT = 160.0

       N       E                     dE             d eps       ncg     rms          rms(c)
DAV:   6    -0.333064782472E+03    0.19794E-03   -0.22690E-03  1584   0.232E-01    0.357E-02
DAV:   7    -0.333064777534E+03    0.49387E-05   -0.19198E-05   712   0.339E-02
   1 F= -.33306478E+03 E0= -.33306478E+03  d E =-.162709E-12
the core state eigenenergies are
  41-  1s   -515.1962

       N       E                     dE             d eps       ncg     rms          rms(c)
DAV:  13    -0.462920812340E+03    0.79018E-04   -0.27912E-04   864   0.719E-02    0.234E-02
DAV:  14    -0.462920806939E+03    0.54008E-05   -0.35282E-05   704   0.301E-02
   1 F= -.46292081E+03 E0= -.46292081E+03  d E =-.566602E-18
```

VASP's list of core levels for the supercell without the hole has it at -515.1962 eV. So the hole adds (-462.921) − (-333.065) + (-515.196) + 0.986 = -644.066 eV to the level's depth.

| Site | Depth (eV) | Hole taken from | What it adds (eV) | Sum (eV) |
| --- | --- | --- | --- | --- |
| Li1 | 46.215 | Li1 | -40.025 | 6.190 |
| O1 | 515.818 | O1 | -644.066 | -128.248 |

## SrO, a competing phase

Within 0.02 Å its space group is Fm-3m, and its cell of 2 atoms has these vectors in Å, which fix x, y and z: a₁ = (0.0000, 2.5688, 2.5688); a₂ = (2.5688, 0.0000, 2.5688); a₃ = (2.5688, 2.5688, 0.0000). Each atom's number in VASP's tables for this cell (a supercell has its own), its site and its fractional coordinates are:

```
  1 O1    0.50000 0.50000 0.50000
  2 Sr1   0.00000 0.00000 0.00000
```

| Site | Atoms in the cell | Neighbours (within 1.2 times either atom's nearest, as they are or scaled by covalent radii, with no atom but hydrogen between; a cation among anions lists only those) |
| --- | --- | --- |
| O1 | 1 | 6 Sr at 2.57 Å |
| Sr1 | 1 | 6 O at 2.57 Å |

The ground state in r²SCAN, on a 8×8×8 mesh, where the highest filled level is at 3.2069 and the lowest empty one at 7.0000 eV. Its core levels, by atom, are:

```
       N       E                     dE             d eps       ncg     rms          rms(c)
DAV:   7    -0.318031932508E+02    0.13361E-06   -0.57063E-07  1128   0.726E-03
   1 F= -.31803193E+02 E0= -.31803193E+02  d E =-.203080E-29

the core state eigenenergies are
   1-  1s   -512.7128
   2-  1s -16008.2442  2s  -2175.1418  2p  -1936.3363  3s   -334.6559  3p   -256.3081
       3d   -126.5642
```

The ground state in LAK, on a 8×8×8 mesh, where the highest filled level is at 3.4313 and the lowest empty one at 7.3299 eV. Its core levels, by atom, are:

```
       N       E                     dE             d eps       ncg     rms          rms(c)
DAV:  14     0.443123381812E+01    0.24571E-07   -0.22772E-09   664   0.738E-04
   1 F= 0.44312338E+01 E0= 0.44312338E+01  d E =-.159748E-45

the core state eigenenergies are
   1-  1s   -513.0963
   2-  1s -16024.6812  2s  -2183.7044  2p  -1945.8093  3s   -338.6029  3p   -260.0414
       3d   -129.8099
```

A level's depth is the highest filled level less its own energy:

| Site | Shell | Depth in r²SCAN (eV) | Depth in LAK (eV) |
| --- | --- | --- | --- |
| O1 | 1s | 515.920 | 516.528 |
| Sr1 | 3d | 129.771 | 133.241 |

Its holes are made in a supercell of 32 atoms, in which a hole's images lie at least 8.9 Å away. The electron leaves the cell, whose charge a uniform background cancels.

The charge's images are screened by the electrons' permittivity, which r²SCAN gives, for independent particles and at zero frequency, as:

```
  frequency dependent      REAL DIELECTRIC FUNCTION (independent particle, no local field effects) density-density
     E(ev)        X           Y           Z          XY          YZ          ZX
  --------------------------------------------------------------------------------------------------------------
    0.000000    3.590945    3.590945    3.590945    0.000000    0.000000    0.000000
```

With it, Ewald's sum for a point charge in this supercell gives 0.710 eV, which the images have taken off the hole's energy and is added back.

A hole in O1's 1s shell, on a 3×3×3 mesh. The settings with the hole are below, and then the last cycles without it and with it.

```
ENCUT = 450
LREAL = Auto
NBANDS = 136
ISMEAR = 0
SIGMA = 0.03
METAGGA = R2SCAN
ICORELEVEL = 2
CLNT = 1
CLN = 1
CLL = 0
CLZ = 1
NELECT = 256.0

       N       E                     dE             d eps       ncg     rms          rms(c)
DAV:   7    -0.432894558846E+03   -0.54220E-04   -0.47485E-04  1184   0.672E-02    0.409E-02
DAV:   8    -0.432894546860E+03    0.11986E-04   -0.17095E-04  1064   0.458E-02
   1 F= -.43289455E+03 E0= -.43289455E+03  d E =-.284469E-22
the core state eigenenergies are
   1-  1s   -514.6886

       N       E                     dE             d eps       ncg     rms          rms(c)
DAV:  11    -0.563981983744E+03   -0.64517E-04   -0.81697E-04  1360   0.754E-02    0.521E-02
DAV:  12    -0.563981987561E+03   -0.38164E-05   -0.65177E-05   800   0.262E-02
   1 F= -.56398199E+03 E0= -.56398199E+03  d E =-.693028E-25
```

VASP's list of core levels for the supercell without the hole has it at -514.6886 eV. So the hole adds (-563.982) − (-432.895) + (-514.689) + 0.710 = -645.066 eV to the level's depth.

A hole in Sr1's 3d shell, on a 3×3×3 mesh. The settings with the hole are below, and then the last cycles without it and with it.

```
ENCUT = 450
LREAL = Auto
NBANDS = 136
ISMEAR = 0
SIGMA = 0.03
METAGGA = R2SCAN
ICORELEVEL = 2
CLNT = 2
CLN = 3
CLL = 2
CLZ = 1
NELECT = 256.0

       N       E                     dE             d eps       ncg     rms          rms(c)
DAV:   6    -0.437654224696E+03    0.42046E-03   -0.40381E-03  1048   0.155E-01    0.110E-01
DAV:   7    -0.437654226120E+03   -0.14238E-05   -0.30275E-04  1008   0.481E-02
   1 F= -.43765423E+03 E0= -.43765423E+03  d E =-.484100E-23
the core state eigenenergies are
  17-  1s -16010.0318  2s  -2176.9278  2p  -1938.1225  3s   -336.4398  3p   -258.0919
       3d   -128.3479

       N       E                     dE             d eps       ncg     rms          rms(c)
DAV:  11    -0.563835596577E+03   -0.35482E-05   -0.46009E-04  1144   0.558E-02    0.116E-01
DAV:  12    -0.563835587888E+03    0.86891E-05   -0.48788E-05   696   0.205E-02
   1 F= -.56383559E+03 E0= -.56383559E+03  d E =-.124564E-31
```

VASP's list of core levels for the supercell without the hole has it at -128.3479 eV. So the hole adds (-563.836) − (-437.654) + (-128.348) + 0.710 = -253.819 eV to the level's depth.

| Site | Depth (eV) | Hole taken from | What it adds (eV) | Sum (eV) |
| --- | --- | --- | --- | --- |
| O1 | 515.920 | O1 | -645.066 | -129.146 |
| Sr1 | 129.771 | Sr1 | -253.819 | -124.048 |

## Shifts

The mean of Li's sums in Li2O, weighted by atoms, is 6.190 eV. So Li1's line lies at 6.581 − (6.190) = +0.39 eV from it. The column without the hole is the same difference of the depths alone, and the error bar is how much that changes in LAK.

| Element | Reference | Mean of its sums (eV) |
| --- | --- | --- |
| Li | Li2O | 6.190 |
| O | ThO2 | -128.868 |
| Sr | SrO | -124.048 |
| Th | F1-1 itself, for want of another | -71.370 |

| Line | Phase | Site | Atoms | Reference | Shift (eV) | That shell's level, without the hole (eV) | Own hole |
| --- | --- | --- | --- | --- | --- | --- | --- |
| Li 1s | F1-1 | Li1 | 2 | Li2O | +0.39 ± 0.02 | +0.66 | yes |
| Li 1s | F1-1 | Li2 | 2 | Li2O | +0.29 ± 0.02 | +0.59 | yes |
| O 1s | F1-1 | O1 | 2 | ThO2 | +0.24 ± 0.01 | +0.07 | yes |
| O 1s | F1-1 | O2 | 2 | ThO2 | +0.37 ± 0.03 | +0.17 | yes |
| O 1s | F1-1 | O3 | 2 | ThO2 | +0.35 ± 0.05 | +0.05 | yes |
| O 1s | F1-1 | O4 | 2 | ThO2 | +0.28 ± 0.03 | +0.10 | yes |
| O 1s | Li2O | O1 | 1 | ThO2 | +0.62 ± 0.07 | -0.53 | yes |
| O 1s | SrO | O1 | 1 | ThO2 | -0.28 ± 0.02 | -0.42 | yes |
| Sr 3d | F1-1 | Sr1 | 2 | SrO | +0.40 ± 0.05 | +0.37 | yes |
| Th 4f | F1-1 | Th1 | 2 | none | no reference |  | yes |

The spacing of two elements' lines needs no valence top, and no correction for images while both holes stay compact, so its change from a competing phase is the surer mark. Its error bar is how much the same change, taken from the depths alone, differs in LAK.

| Lines | Phase | Competing phase | Difference of the mean sums (eV) | The same in the competing phase (eV) | Change (eV) |
| --- | --- | --- | --- | --- | --- |
| O 1s − Li 1s | F1-1 | Li2O | -135.088 | -134.437 | -0.65 ± 0.06 |
| Sr 3d − O 1s | F1-1 | SrO | 4.912 | 5.098 | -0.19 ± 0.07 |

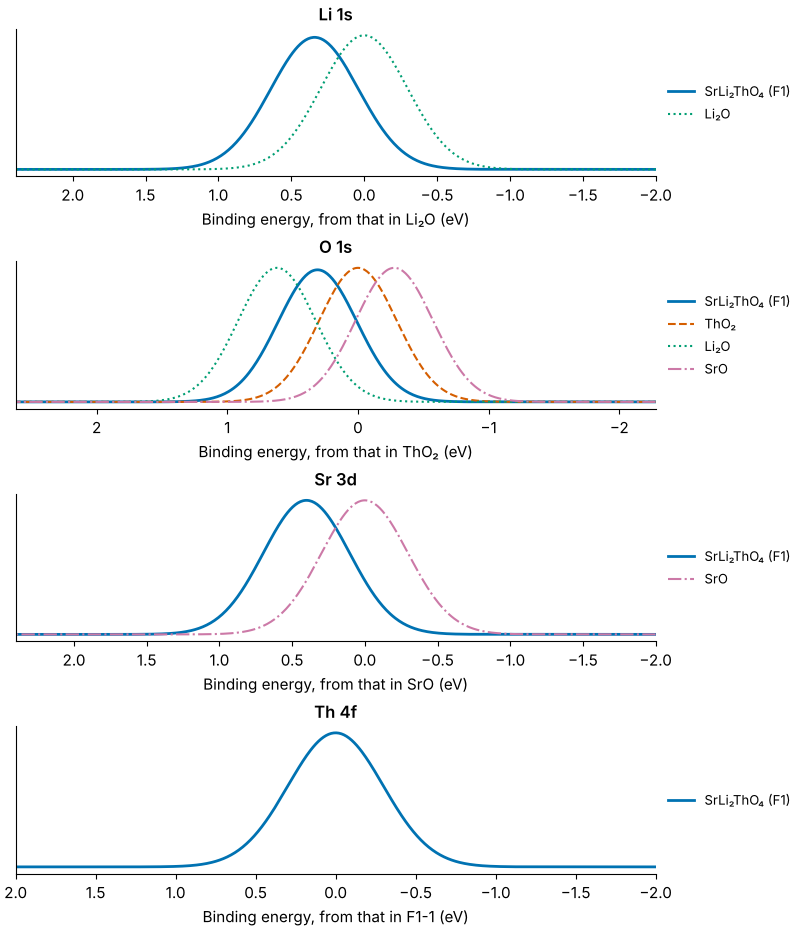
The core-level photoemission lines of SrLi2ThO4 (F1) and of its competing phases, with a core hole, in r²SCAN. Each crystal's energies are counted from its own valence top, or Fermi level if it has no gap, so unless both are metals, an offset between two crystals' lines includes the difference between those zeros. Each panel's zero is the mean line of the phase that its axis names. No competing phase is drawn for Th. Lines are drawn 0.7 eV wide, without spin–orbit partners or satellites.

## Wall times

Each is the whole time from the start to the converged result. Like runs can differ several times over from one machine to another.

```
VASP, r²SCAN, core levels, SrLi2ThO4 (F1-1), 16 atoms, 500 eV, 4×4×4 k-points: 2.1 min on 16 virtual CPU cores (AMD EPYC)
VASP, LAK, core levels, SrLi2ThO4 (F1-1), 16 atoms, 500 eV, 4×4×4 k-points: 3.0 min on 16 virtual CPU cores (Intel(R) Xeon(R) Processor @ 2.80GHz)
VASP, r²SCAN, permittivity, SrLi2ThO4 (F1-1), 16 atoms, 450 eV, 4×4×4 k-points: 3.3 min on 16 virtual CPU cores (Intel(R) Xeon(R) Processor @ 2.80GHz)
VASP, r²SCAN, ground state, a hole in Li1's 1s and its K edge, SrLi2ThO4 (F1-1), 48 atoms, 450 eV, 3×2×2 k-points, then 496 bands on 4×3×3: 28.1 min on 16 virtual CPU cores (Intel(R) Xeon(R) Processor)
VASP, r²SCAN, ground state, a hole in Li2's 1s and its K edge, SrLi2ThO4 (F1-1), 48 atoms, 450 eV, 3×2×2 k-points, then 496 bands on 4×3×3: 13.0 min on 16 virtual CPU cores (AMD EPYC)
VASP, r²SCAN, ground state, a hole in O1's 1s and its K edge, SrLi2ThO4 (F1-1), 48 atoms, 450 eV, 3×2×2 k-points, then 496 bands on 4×3×3: 12.7 min on 16 virtual CPU cores (AMD EPYC)
VASP, r²SCAN, ground state, a hole in O2's 1s and its K edge, SrLi2ThO4 (F1-1), 48 atoms, 450 eV, 3×2×2 k-points, then 496 bands on 4×3×3: 11.7 min on 16 virtual CPU cores (Intel(R) Xeon(R) Processor)
VASP, r²SCAN, ground state, a hole in O3's 1s and its K edge, SrLi2ThO4 (F1-1), 48 atoms, 450 eV, 3×2×2 k-points, then 496 bands on 4×3×3: 20.1 min on 16 virtual CPU cores (AMD EPYC)
VASP, r²SCAN, ground state, a hole in O4's 1s and its K edge, SrLi2ThO4 (F1-1), 48 atoms, 450 eV, 3×2×2 k-points, then 496 bands on 4×3×3: 13.3 min on 16 virtual CPU cores (AMD EPYC)
VASP, r²SCAN, ground state and a hole in Sr1's 3d, SrLi2ThO4 (F1-1), 48 atoms, 450 eV, 3×2×2 k-points: 12.2 min on 16 virtual CPU cores (Intel(R) Xeon(R) Processor)
VASP, r²SCAN, ground state and a hole in Th1's 4f, SrLi2ThO4 (F1-1), 48 atoms, 450 eV, 3×2×2 k-points: 17.0 min on 16 virtual CPU cores (AMD EPYC)
VASP, r²SCAN, core levels, ThO2, 3 atoms, 500 eV, 7×7×7 k-points: 0.48 min on 16 virtual CPU cores (AMD EPYC)
VASP, LAK, core levels, ThO2, 3 atoms, 500 eV, 7×7×7 k-points: 0.50 min on 16 virtual CPU cores (Intel(R) Xeon(R) Processor @ 2.80GHz)
VASP, r²SCAN, permittivity, ThO2, 3 atoms, 450 eV, 7×7×7 k-points: 0.50 min on 16 virtual CPU cores (AMD EPYC)
VASP, r²SCAN, ground state, a hole in O1's 1s and its K edge, ThO2, 39 atoms, 450 eV, 3×3×3 k-points, then 480 bands on 4×4×4: 11.4 min on 16 virtual CPU cores (Intel(R) Xeon(R) Processor @ 2.80GHz)
VASP, r²SCAN, core levels, Li2O, 3 atoms, 500 eV, 9×9×9 k-points: 0.38 min on 16 virtual CPU cores (Intel(R) Xeon(R) Processor)
VASP, LAK, core levels, Li2O, 3 atoms, 500 eV, 9×9×9 k-points: 0.22 min on 16 virtual CPU cores (Intel(R) Xeon(R) Processor)
VASP, r²SCAN, permittivity, Li2O, 3 atoms, 450 eV, 8×8×8 k-points: 0.15 min on 16 virtual CPU cores (AMD EPYC)
VASP, r²SCAN, ground state, a hole in Li1's 1s and its K edge, Li2O, 60 atoms, 450 eV, 3×3×3 k-points, then 352 bands on 4×4×4: 4.8 min on 16 virtual CPU cores (AMD EPYC)
VASP, r²SCAN, ground state, a hole in O1's 1s and its K edge, Li2O, 60 atoms, 450 eV, 3×3×3 k-points, then 352 bands on 4×4×4: 4.3 min on 16 virtual CPU cores (Intel(R) Xeon(R) Processor)
VASP, r²SCAN, core levels, SrO, 2 atoms, 500 eV, 8×8×8 k-points: 0.23 min on 16 virtual CPU cores (Intel(R) Xeon(R) Processor @ 2.80GHz)
VASP, LAK, core levels, SrO, 2 atoms, 500 eV, 8×8×8 k-points: 0.28 min on 16 virtual CPU cores (AMD EPYC)
VASP, r²SCAN, permittivity, SrO, 2 atoms, 450 eV, 7×7×7 k-points: 0.18 min on 16 virtual CPU cores (AMD EPYC)
VASP, r²SCAN, ground state, a hole in O1's 1s and its K edge, SrO, 32 atoms, 450 eV, 3×3×3 k-points, then 448 bands on 4×4×4: 4.8 min on 16 virtual CPU cores (AMD EPYC)
VASP, r²SCAN, ground state and a hole in Sr1's 3d, SrO, 32 atoms, 450 eV, 3×3×3 k-points: 2.3 min on 16 virtual CPU cores (AMD EPYC)
```
